# The search for the structures of Zn3Ga8Co

Zn3Ga8Co is treated as an alloy, with no charges. A search relaxed 32409 starts, in cells of up to 60 atoms, and found 3187 distinct states, numbered from the lowest. These energies come from a learned interatomic potential, not from DFT, and are for static structures at zero pressure. They are in meV per atom above the lowest state. A structure is given by its space group, its conventional cell in Å and degrees, and one atom of each site, with its Wyckoff position and fractional coordinates. Wave vectors and meshes refer to the primitive cell that was calculated, which isn't always the one printed. An atom's neighbours are those within 1.2 times the distance of its nearest, with each distance scaled by the two atoms' covalent radii, and any within the sum of those radii.

## The course of the search

Of the states, 11 lie within 5 meV/atom of the lowest, 267 within 10, 1436 within 25, 2489 within 50 and 3186 within 100. After the first search, 3 more lineages each began from starts of their own, and then all were merged. Before the merger the first search ended at 0.0 meV/atom, and the others at 0.0, +12.6 and 0.0. Of the single starts from known types or random cells, 1 relaxed straight to the lowest state, or were merged with one that did; a search can also get there by changing other states. Within 50 meV/atom of it, starts reached 2468 states, 2001 of them only once and 173 twice. By the Chao1 estimate about 11500 more in that range were missed.

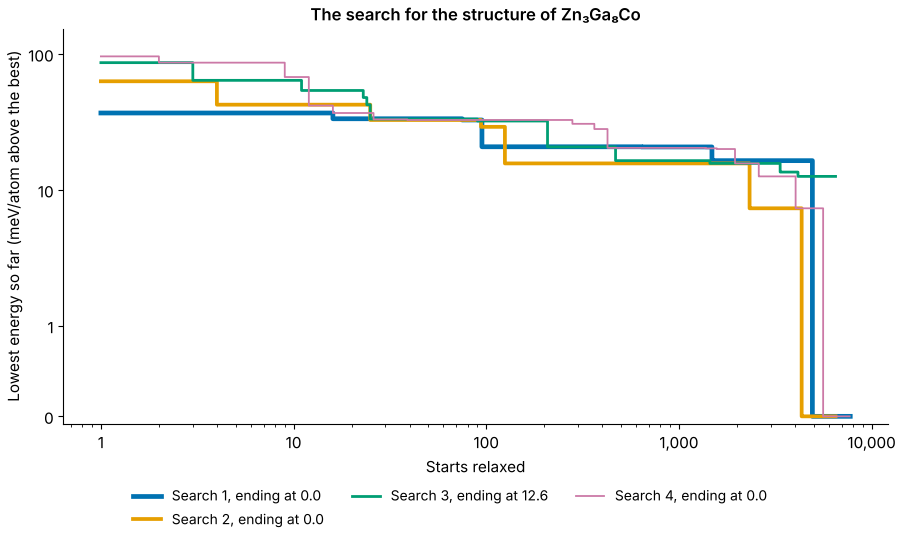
The lowest energy against the number of starts in 4 independent searches, which ended at 0.0, 0.0, 12.6 and 0.0 meV/atom above the lowest state. They were then merged, and 3,960 more starts, not shown, found nothing lower. The energy axis is linear up to 1 meV/atom and logarithmic above.

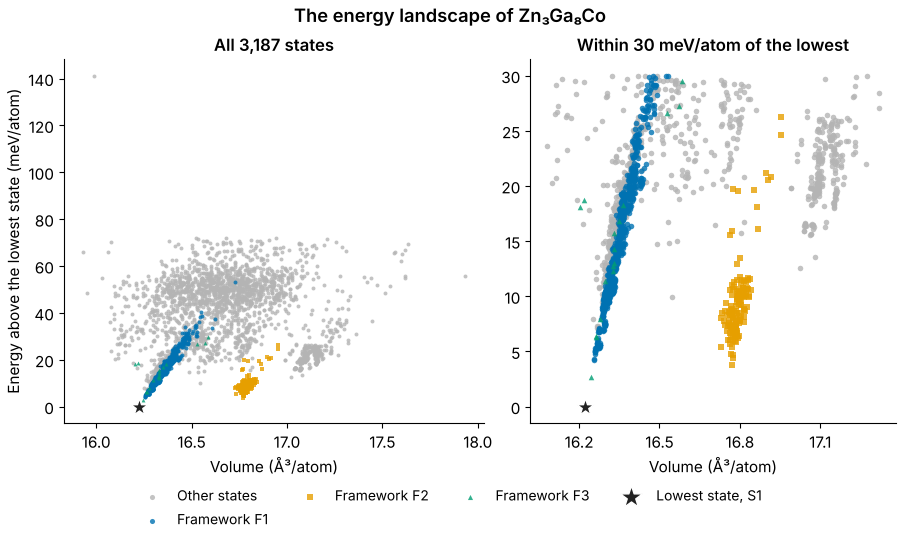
The energy and volume of the 3,187 states that the search relaxed fully, of which 1,667 lie within 30 meV/atom of the lowest. The lowest, S1, has space group I422 and 16.22 Å³/atom. Only the lower starts were followed to the end, so high states are under-counted. A framework's colour marks any state that loosely matches its geometry, in a cell of any size.

## The low-lying structures

S1, with 12 atoms in the cell that was calculated:
I422; a 6.245, b 6.245, c 9.982, α 90.0, β 90.0, γ 90.0
Zn 2b 0.500 0.500 0.000
Zn 4e 0.000 0.000 0.747
Ga 16k 0.363 0.837 0.613
Co 2a 0.000 0.000 0.000
Zn has 10 neighbours at 2.46–2.83 Å; Ga has 8 neighbours at 2.53–2.86 Å; Co has 10 neighbours at 2.53 Å.
Volume 16.22 Å³/atom. Energy 0.0 meV/atom.

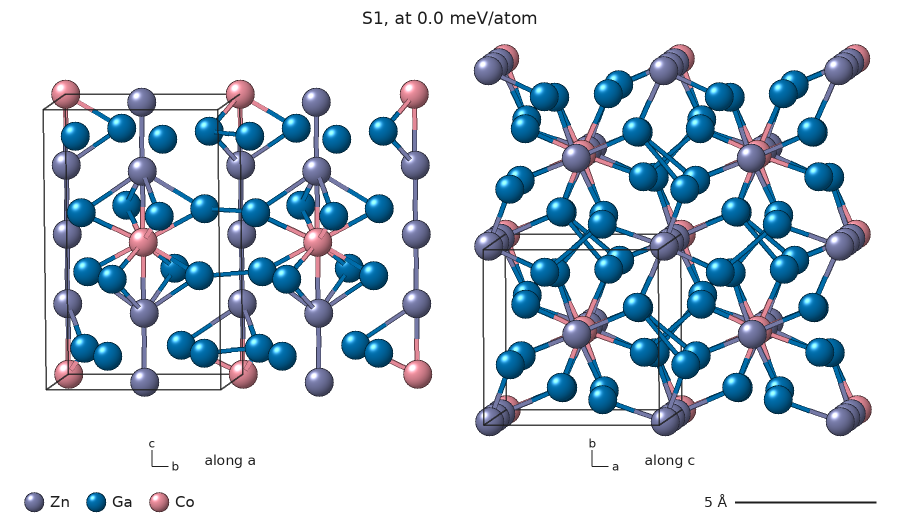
S1, at 0.0 meV/atom, seen along a (left) and along c (right), with its conventional cell outlined.

S2, with 48 atoms in the cell that was calculated:
P422; a 6.245, b 6.245, c 19.997, α 90.0, β 90.0, γ 90.0
Zn 2g 0.000 0.000 0.623
Zn 2g 0.000 0.000 0.874
Zn 2h 0.500 0.500 0.876
Zn 2h 0.500 0.500 0.628
Zn 1c 0.500 0.500 0.000
Zn 2h 0.500 0.500 0.752
Zn 1b 0.000 0.000 0.500
Ga 8p 0.863 0.663 0.056
Ga 8p 0.337 0.137 0.805
Ga 8p 0.138 0.337 0.693
Ga 8p 0.836 0.636 0.556
Co 1a 0.000 0.000 0.000
Co 2g 0.000 0.000 0.748
Co 1d 0.500 0.500 0.500
Zn has 10 neighbours at 2.45–2.85 Å; Ga has 8 neighbours at 2.52–2.86 Å; Co has 10 neighbours at 2.51–2.55 Å.
Volume 16.25 Å³/atom. Energy +2.6 meV/atom.

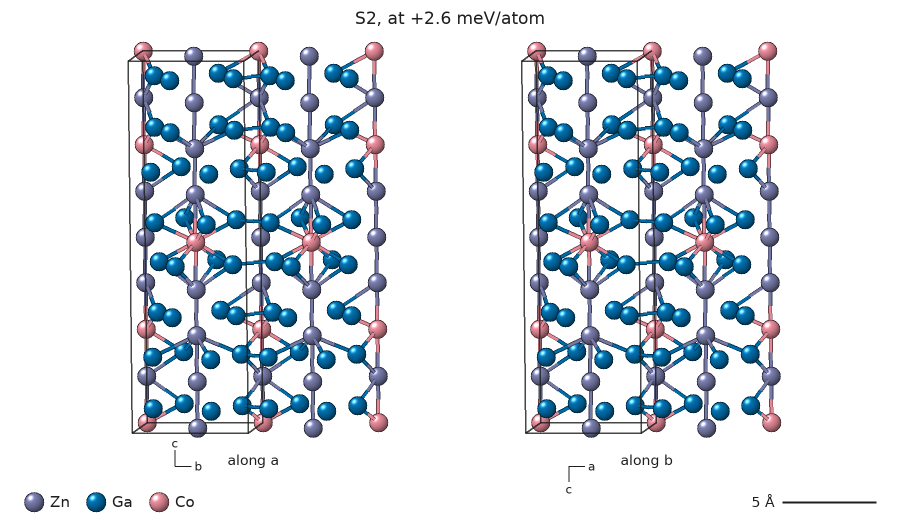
S2, at +2.6 meV/atom, seen along a (left) and along b (right), with its conventional cell outlined.

S3, with 24 atoms in the cell that was calculated:
P-1; a 6.159, b 6.456, c 11.831, α 101.8, β 90.1, γ 118.4
Zn 2i 0.154 0.306 0.622
Zn 2i 0.614 0.630 0.752
Zn 2i 0.786 0.490 0.562
Ga 2i 0.638 0.808 0.564
Ga 2i 0.043 0.651 0.764
Ga 2i 0.217 0.878 0.566
Ga 2i 0.221 0.860 0.242
Ga 2i 0.619 0.842 0.230
Ga 2i 0.994 0.979 0.100
Ga 2i 0.466 0.869 0.905
Ga 1c 0.000 0.500 0.000
Ga 1e 0.500 0.500 0.000
Co 2i 0.788 0.573 0.154
Zn has 8 or 9 neighbours at 2.53–2.97 Å; Ga has 2 to 8 neighbours at 2.35–2.95 Å (uncounted ones from 2.91); Co has 9 neighbours at 2.35–2.57 Å.
Volume 16.77 Å³/atom. Energy +3.7 meV/atom.

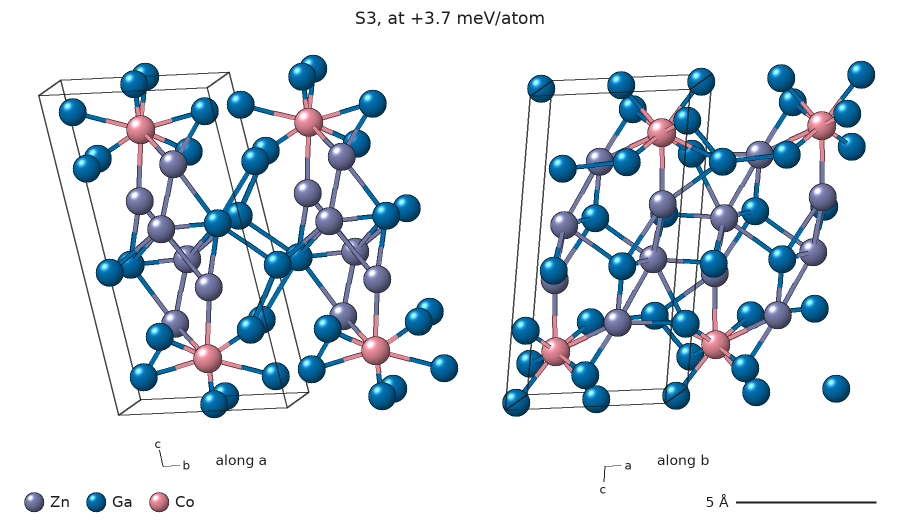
S3, at +3.7 meV/atom, seen along a (left) and along b (right), with its conventional cell outlined.

S4, with 48 atoms in the cell that was calculated:
P1; a 6.645, b 11.088, c 11.095, α 101.7, β 94.0, γ 101.2
Zn 0.876 0.753 0.627
Zn 0.184 0.875 0.564
Zn 0.567 0.629 0.688
Zn 0.132 0.251 0.373
Zn 0.748 0.521 0.488
Zn 0.823 0.126 0.437
Zn 0.372 0.750 0.125
Zn 0.683 0.874 0.065
Zn 0.063 0.625 0.187
Zn 0.624 0.250 0.873
Zn 0.933 0.373 0.813
Zn 0.317 0.125 0.936
Ga 0.846 0.988 0.606
Ga 0.186 0.625 0.589
Ga 0.157 0.888 0.820
Ga 0.871 0.721 0.375
Ga 0.513 0.776 0.514
Ga 0.955 0.611 0.793
Ga 0.724 0.875 0.827
Ga 0.080 0.489 0.360
Ga 0.903 0.388 0.068
Ga 0.444 0.121 0.335
Ga 0.419 0.392 0.575
Ga 0.123 0.224 0.122
Ga 0.770 0.274 0.261
Ga 0.212 0.115 0.543
Ga 0.982 0.375 0.574
Ga 0.996 0.013 0.230
Ga 0.342 0.987 0.105
Ga 0.685 0.624 0.088
Ga 0.659 0.887 0.320
Ga 0.374 0.724 0.875
Ga 0.010 0.774 0.012
Ga 0.451 0.615 0.295
Ga 0.222 0.874 0.327
Ga 0.240 0.513 0.981
Ga 0.593 0.488 0.857
Ga 0.938 0.124 0.837
Ga 0.470 0.374 0.073
Ga 0.630 0.225 0.623
Ga 0.261 0.275 0.762
Ga 0.705 0.111 0.042
Ga 0.448 0.379 0.322
Ga 0.495 0.012 0.730
Co 0.999 0.999 0.000
Co 0.251 0.500 0.751
Co 0.502 0.000 0.500
Co 0.741 0.498 0.248
Zn has 9 or 10 neighbours at 2.46–2.96 Å; Ga has 7 to 9 neighbours at 2.43–3.01 Å (uncounted ones from 2.89); Co has 10 neighbours at 2.43–2.63 Å.
Volume 16.26 Å³/atom. Energy +4.2 meV/atom.

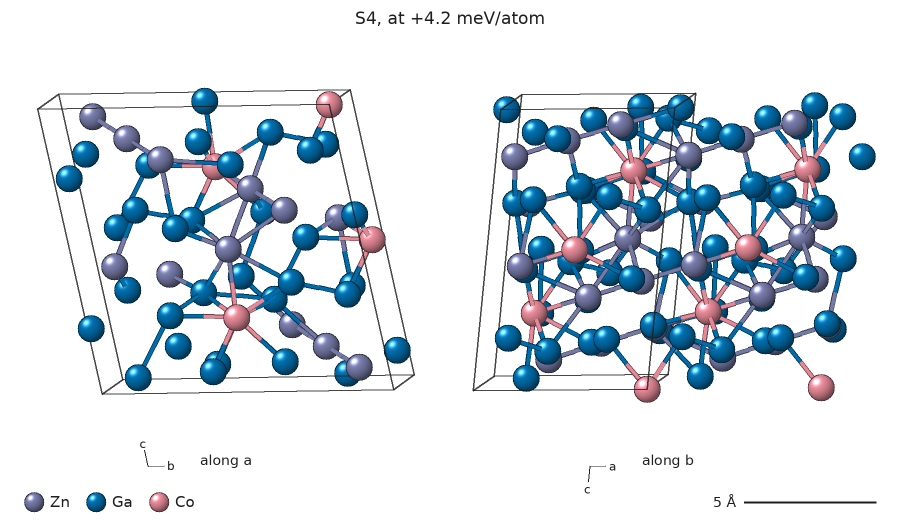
S4, at +4.2 meV/atom, seen along a (left) and along b (right), with its conventional cell outlined.

S5, with 48 atoms in the cell that was calculated:
P1; a 6.664, b 8.844, c 13.329, α 89.8, β 83.4, γ 89.8
Zn 0.727 0.998 0.877
Zn 0.723 0.502 0.873
Zn 0.976 0.001 0.000
Zn 0.231 0.500 0.127
Zn 0.225 0.001 0.124
Zn 0.479 0.500 0.250
Zn 0.741 0.000 0.376
Zn 0.728 0.500 0.372
Zn 0.988 0.002 0.501
Zn 0.230 0.501 0.627
Zn 0.621 0.904 0.572
Zn 0.477 0.501 0.750
Ga 0.683 0.767 0.752
Ga 0.486 0.237 0.857
Ga 0.120 0.102 0.812
Ga 0.349 0.902 0.925
Ga 0.764 0.264 0.993
Ga 0.960 0.739 0.893
Ga 0.101 0.403 0.826
Ga 0.628 0.601 0.062
Ga 0.189 0.264 0.007
Ga 0.991 0.737 0.105
Ga 0.325 0.602 0.939
Ga 0.854 0.400 0.174
Ga 0.266 0.764 0.244
Ga 0.466 0.237 0.144
Ga 0.602 0.901 0.075
Ga 0.135 0.099 0.313
Ga 0.693 0.763 0.255
Ga 0.495 0.235 0.356
Ga 0.829 0.100 0.188
Ga 0.371 0.895 0.424
Ga 0.771 0.262 0.494
Ga 0.967 0.738 0.395
Ga 0.103 0.399 0.324
Ga 0.628 0.599 0.561
Ga 0.197 0.266 0.505
Ga 0.985 0.736 0.606
Ga 0.328 0.598 0.438
Ga 0.855 0.399 0.675
Ga 0.262 0.760 0.746
Ga 0.470 0.243 0.644
Ga 0.821 0.098 0.688
Ga 0.246 0.994 0.619
Co 0.976 0.501 0.000
Co 0.481 0.000 0.250
Co 0.980 0.499 0.499
Co 0.469 0.003 0.751
Zn has 9 or 10 neighbours at 2.45–2.92 Å; Ga has 7 to 9 neighbours at 2.43–2.99 Å (uncounted ones from 2.89); Co has 10 neighbours at 2.43–2.63 Å.
Volume 16.25 Å³/atom. Energy +4.3 meV/atom.

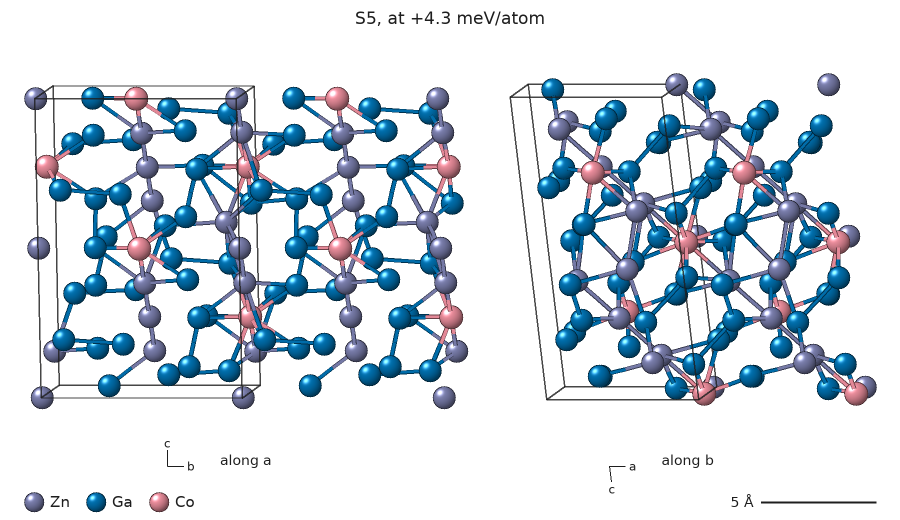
S5, at +4.3 meV/atom, seen along a (left) and along b (right), with its conventional cell outlined.

S6, with 24 atoms in the cell that was calculated:
P1; a 6.149, b 6.465, c 11.821, α 101.6, β 90.2, γ 118.3
Zn 0.856 0.695 0.378
Zn 0.970 0.357 0.245
Zn 0.274 0.514 0.439
Zn 0.156 0.303 0.622
Zn 0.723 0.485 0.561
Zn 0.610 0.653 0.759
Ga 0.016 0.628 0.755
Ga 0.822 0.172 0.436
Ga 0.390 0.360 0.240
Ga 0.344 0.138 0.431
Ga 0.385 0.169 0.762
Ga 0.664 0.857 0.564
Ga 0.774 0.135 0.767
Ga 0.189 0.834 0.569
Ga 0.023 0.019 0.899
Ga 0.575 0.131 0.096
Ga 0.989 0.980 0.100
Ga 0.503 0.509 0.998
Ga 0.425 0.868 0.904
Ga 0.995 0.491 0.002
Ga 0.639 0.862 0.239
Ga 0.219 0.835 0.231
Co 0.206 0.427 0.845
Co 0.781 0.573 0.154
Zn has 7 or 9 neighbours at 2.54–2.98 Å (uncounted ones from 3.08); Ga has 2 to 8 neighbours at 2.35–3.08 Å (uncounted ones from 2.90); Co has 9 neighbours at 2.35–2.58 Å.
Volume 16.78 Å³/atom. Energy +4.4 meV/atom.

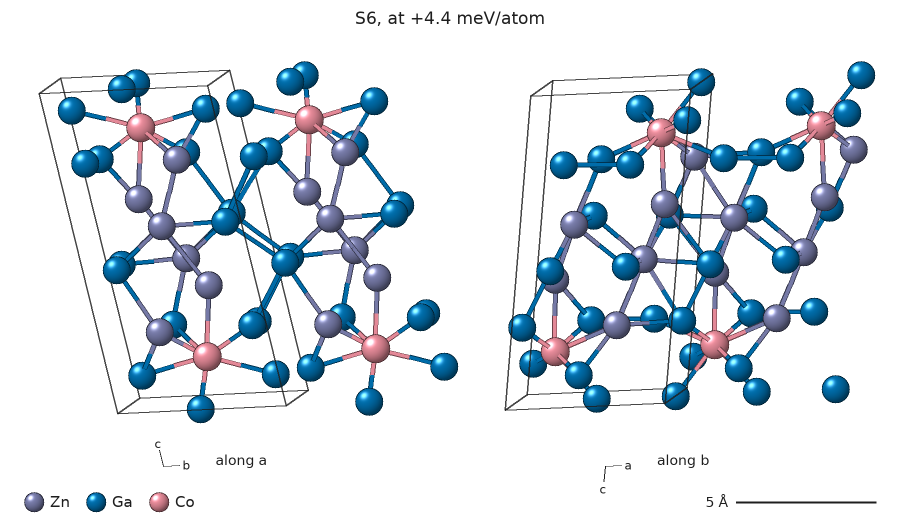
S6, at +4.4 meV/atom, seen along a (left) and along b (right), with its conventional cell outlined.

S7, with 48 atoms in the cell that was calculated:
P1; a 6.464, b 10.841, c 12.281, α 70.0, β 84.8, γ 86.8
Zn 0.200 0.032 0.295
Zn 0.667 0.370 0.164
Zn 0.799 0.190 0.356
Zn 0.530 0.062 0.538
Zn 0.935 0.907 0.480
Zn 0.065 0.730 0.673
Zn 0.703 0.532 0.295
Zn 0.167 0.869 0.165
Zn 0.304 0.694 0.355
Zn 0.047 0.571 0.542
Zn 0.435 0.411 0.478
Zn 0.373 0.444 0.680
Ga 0.408 0.265 0.353
Ga 0.871 0.164 0.154
Ga 0.636 0.975 0.350
Ga 0.491 0.809 0.679
Ga 0.865 0.939 0.679
Ga 0.105 0.122 0.480
Ga 0.190 0.100 0.687
Ga 0.330 0.837 0.484
Ga 0.188 0.850 0.819
Ga 0.929 0.023 0.014
Ga 0.550 0.248 0.016
Ga 0.621 0.803 0.917
Ga 0.808 0.080 0.822
Ga 0.866 0.551 0.918
Ga 0.249 0.290 0.160
Ga 0.534 0.995 0.148
Ga 0.907 0.760 0.354
Ga 0.371 0.662 0.155
Ga 0.133 0.480 0.351
Ga 0.014 0.316 0.674
Ga 0.604 0.620 0.484
Ga 0.698 0.604 0.687
Ga 0.834 0.335 0.484
Ga 0.691 0.351 0.816
Ga 0.560 0.232 0.669
Ga 0.432 0.525 0.012
Ga 0.051 0.748 0.019
Ga 0.123 0.302 0.916
Ga 0.305 0.573 0.822
Ga 0.364 0.047 0.920
Ga 0.746 0.790 0.159
Ga 0.034 0.494 0.148
Co 0.516 0.988 0.761
Co 0.220 0.118 0.072
Co 0.012 0.484 0.765
Co 0.720 0.618 0.072
Zn has 7 to 9 neighbours at 2.53–3.03 Å (uncounted ones from 3.04); Ga has 2 to 8 neighbours at 2.34–3.10 Å (uncounted ones from 2.87); Co has 9 neighbours at 2.34–2.58 Å.
Volume 16.77 Å³/atom. Energy +4.7 meV/atom.

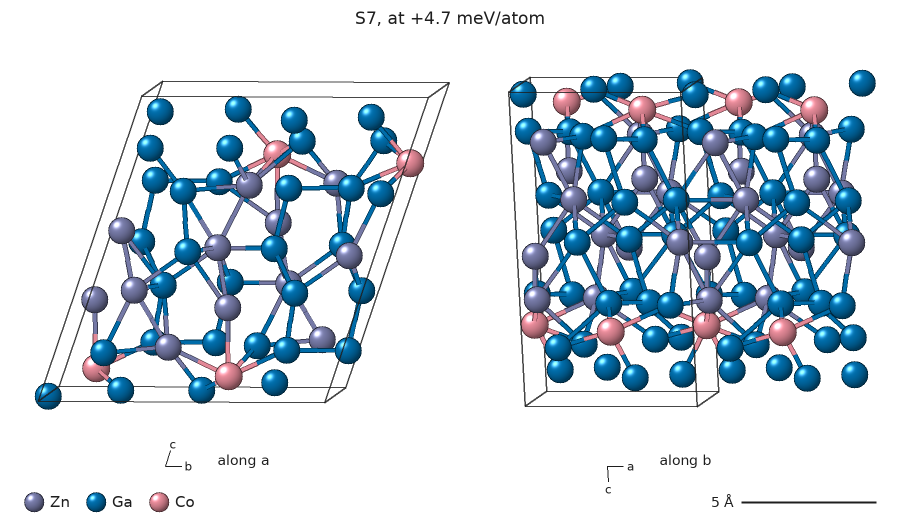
S7, at +4.7 meV/atom, seen along a (left) and along b (right), with its conventional cell outlined.

S8, with 48 atoms in the cell that was calculated:
P1; a 6.672, b 11.063, c 11.072, α 101.4, β 94.1, γ 101.3
Zn 0.372 0.751 0.124
Zn 0.934 0.373 0.813
Zn 0.061 0.627 0.185
Zn 0.625 0.250 0.873
Zn 0.183 0.875 0.563
Zn 0.314 0.127 0.932
Zn 0.875 0.751 0.625
Zn 0.565 0.625 0.686
Zn 0.405 0.391 0.569
Zn 0.127 0.250 0.372
Zn 0.683 0.874 0.063
Zn 0.820 0.126 0.435
Ga 0.628 0.227 0.621
Ga 0.902 0.389 0.068
Ga 0.590 0.488 0.854
Ga 0.938 0.125 0.834
Ga 0.241 0.514 0.982
Ga 0.223 0.874 0.325
Ga 0.010 0.776 0.011
Ga 0.452 0.616 0.294
Ga 0.871 0.723 0.375
Ga 0.155 0.888 0.818
Ga 0.845 0.989 0.605
Ga 0.190 0.625 0.589
Ga 0.494 0.012 0.729
Ga 0.472 0.375 0.071
Ga 0.266 0.279 0.758
Ga 0.704 0.111 0.040
Ga 0.442 0.375 0.317
Ga 0.122 0.224 0.119
Ga 0.086 0.490 0.357
Ga 0.442 0.121 0.334
Ga 0.746 0.513 0.488
Ga 0.724 0.875 0.824
Ga 0.512 0.777 0.513
Ga 0.955 0.613 0.795
Ga 0.375 0.726 0.874
Ga 0.656 0.888 0.318
Ga 0.342 0.988 0.103
Ga 0.683 0.624 0.087
Ga 0.995 0.012 0.228
Ga 0.984 0.374 0.575
Ga 0.770 0.272 0.259
Ga 0.212 0.116 0.542
Co 0.999 0.000 0.997
Co 0.246 0.503 0.753
Co 0.501 0.000 0.498
Co 0.742 0.498 0.250
Zn has 9 or 10 neighbours at 2.45–3.01 Å; Ga has 8 or 9 neighbours at 2.44–3.02 Å (uncounted ones from 2.92); Co has 10 neighbours at 2.44–2.60 Å.
Volume 16.26 Å³/atom. Energy +4.7 meV/atom.

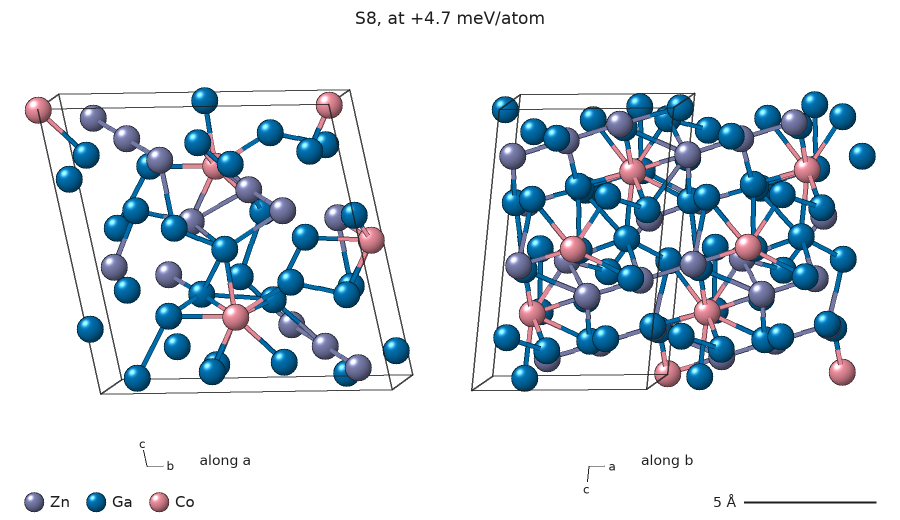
S8, at +4.7 meV/atom, seen along a (left) and along b (right), with its conventional cell outlined.

S9, with 48 atoms in the cell that was calculated:
P1; a 6.467, b 10.847, c 12.247, α 70.3, β 84.6, γ 86.9
Zn 0.202 0.034 0.294
Zn 0.671 0.369 0.167
Zn 0.796 0.187 0.359
Zn 0.519 0.059 0.538
Zn 0.940 0.909 0.477
Zn 0.192 0.099 0.691
Zn 0.068 0.732 0.668
Zn 0.705 0.537 0.294
Zn 0.171 0.870 0.164
Zn 0.300 0.693 0.355
Zn 0.034 0.566 0.539
Zn 0.435 0.417 0.475
Ga 0.405 0.263 0.355
Ga 0.872 0.163 0.154
Ga 0.639 0.974 0.349
Ga 0.498 0.809 0.678
Ga 0.874 0.943 0.677
Ga 0.099 0.125 0.485
Ga 0.333 0.839 0.482
Ga 0.192 0.855 0.816
Ga 0.932 0.022 0.013
Ga 0.551 0.248 0.016
Ga 0.626 0.803 0.917
Ga 0.812 0.082 0.820
Ga 0.868 0.550 0.917
Ga 0.248 0.289 0.160
Ga 0.535 0.995 0.146
Ga 0.907 0.760 0.352
Ga 0.373 0.661 0.154
Ga 0.130 0.478 0.351
Ga 0.005 0.310 0.674
Ga 0.371 0.445 0.680
Ga 0.600 0.626 0.484
Ga 0.703 0.604 0.688
Ga 0.826 0.337 0.483
Ga 0.694 0.350 0.816
Ga 0.550 0.228 0.667
Ga 0.437 0.520 0.013
Ga 0.055 0.746 0.016
Ga 0.124 0.301 0.916
Ga 0.299 0.583 0.824
Ga 0.363 0.048 0.915
Ga 0.750 0.791 0.156
Ga 0.036 0.494 0.147
Co 0.526 0.986 0.761
Co 0.221 0.117 0.071
Co 0.019 0.484 0.762
Co 0.722 0.617 0.071
Zn has 8 to 10 neighbours at 2.48–3.03 Å (uncounted ones from 3.11); Ga has 2 to 9 neighbours at 2.35–3.11 Å (uncounted ones from 2.91); Co has 9 neighbours at 2.35–2.58 Å.
Volume 16.77 Å³/atom. Energy +4.7 meV/atom.

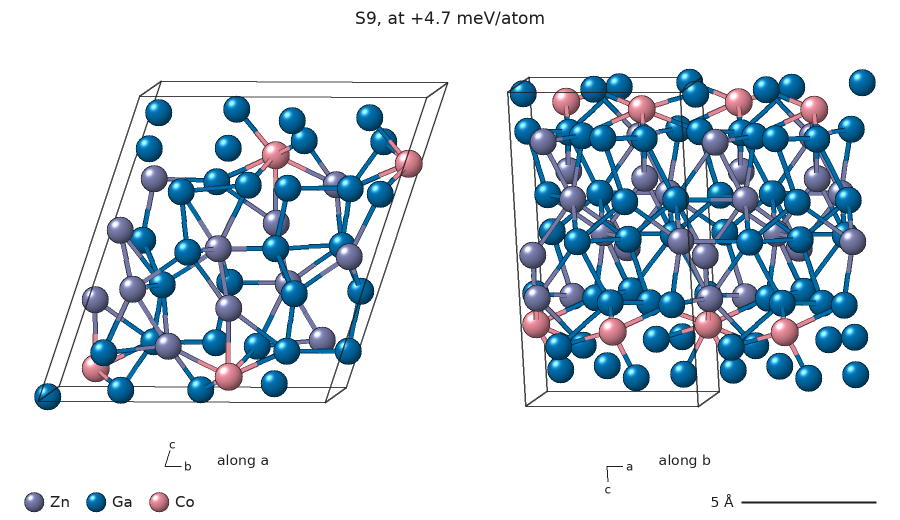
S9, at +4.7 meV/atom, seen along a (left) and along b (right), with its conventional cell outlined.

S10, with 48 atoms in the cell that was calculated:
P1; a 8.845, b 8.861, c 11.744, α 112.1, β 111.9, γ 90.0
Zn 0.625 0.127 0.253
Zn 0.125 0.125 0.248
Zn 0.001 0.001 0.001
Zn 0.873 0.374 0.747
Zn 0.750 0.250 0.499
Zn 0.129 0.625 0.253
Zn 0.624 0.624 0.246
Zn 0.501 0.501 0.999
Zn 0.875 0.876 0.754
Zn 0.373 0.878 0.749
Zn 0.250 0.749 0.500
Zn 0.348 0.181 0.888
Ga 0.095 0.431 0.389
Ga 0.960 0.094 0.390
Ga 0.796 0.958 0.116
Ga 0.455 0.818 0.111
Ga 0.652 0.291 0.109
Ga 0.320 0.156 0.108
Ga 0.430 0.295 0.387
Ga 0.294 0.959 0.390
Ga 0.372 0.372 0.751
Ga 0.845 0.681 0.888
Ga 0.711 0.342 0.888
Ga 0.547 0.204 0.611
Ga 0.204 0.064 0.615
Ga 0.408 0.547 0.613
Ga 0.063 0.409 0.610
Ga 0.178 0.548 0.888
Ga 0.045 0.207 0.887
Ga 0.593 0.929 0.387
Ga 0.457 0.592 0.385
Ga 0.293 0.454 0.108
Ga 0.957 0.320 0.114
Ga 0.157 0.795 0.115
Ga 0.820 0.656 0.112
Ga 0.930 0.793 0.387
Ga 0.793 0.457 0.385
Ga 0.209 0.848 0.888
Ga 0.042 0.708 0.613
Ga 0.707 0.569 0.612
Ga 0.904 0.043 0.613
Ga 0.569 0.905 0.612
Ga 0.679 0.044 0.888
Ga 0.547 0.710 0.888
Co 0.504 0.998 0.002
Co 0.253 0.253 0.505
Co 0.000 0.501 0.000
Co 0.750 0.750 0.500
Zn has 9 or 10 neighbours at 2.45–3.00 Å; Ga has 8 or 9 neighbours at 2.45–3.01 Å (uncounted ones from 2.91); Co has 10 neighbours at 2.45–2.59 Å.
Volume 16.26 Å³/atom. Energy +4.9 meV/atom.

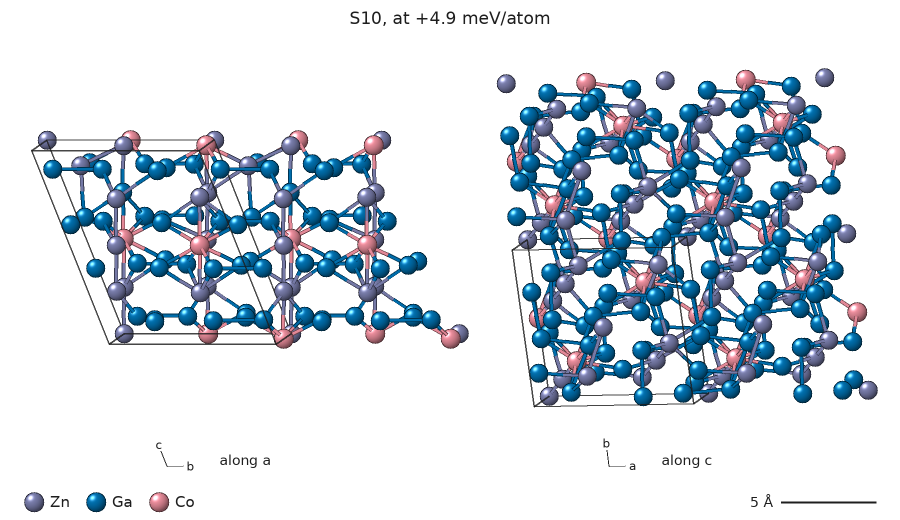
S10, at +4.9 meV/atom, seen along a (left) and along c (right), with its conventional cell outlined.

S11, with 48 atoms in the cell that was calculated:
P1; a 6.259, b 6.645, c 21.289, α 93.6, β 90.0, γ 117.9
Zn 0.629 0.254 0.874
Zn 0.440 0.882 0.813
Zn 0.818 0.630 0.934
Zn 0.149 0.004 0.888
Zn 0.876 0.751 0.625
Zn 0.690 0.380 0.564
Zn 0.063 0.123 0.686
Zn 0.124 0.248 0.375
Zn 0.940 0.877 0.314
Zn 0.309 0.619 0.437
Zn 0.370 0.741 0.125
Zn 0.558 0.113 0.188
Ga 0.947 0.167 0.805
Ga 0.619 0.903 0.937
Ga 0.469 0.263 0.756
Ga 0.970 0.612 0.812
Ga 0.459 0.239 0.991
Ga 0.032 0.332 0.939
Ga 0.390 0.501 0.861
Ga 0.195 0.663 0.556
Ga 0.388 0.501 0.638
Ga 0.864 0.401 0.689
Ga 0.718 0.762 0.506
Ga 0.214 0.102 0.562
Ga 0.706 0.741 0.744
Ga 0.283 0.839 0.694
Ga 0.638 0.001 0.612
Ga 0.443 0.158 0.307
Ga 0.636 0.998 0.388
Ga 0.113 0.899 0.438
Ga 0.964 0.258 0.257
Ga 0.464 0.600 0.314
Ga 0.955 0.237 0.494
Ga 0.531 0.336 0.444
Ga 0.885 0.498 0.363
Ga 0.182 0.374 0.062
Ga 0.699 0.660 0.054
Ga 0.875 0.493 0.138
Ga 0.358 0.390 0.190
Ga 0.219 0.767 0.003
Ga 0.696 0.089 0.063
Ga 0.202 0.731 0.244
Ga 0.775 0.831 0.195
Ga 0.134 0.991 0.114
Co 0.000 0.006 0.002
Co 0.253 0.503 0.750
Co 0.500 0.000 0.500
Co 0.747 0.496 0.251
Zn has 9 or 10 neighbours at 2.46–3.01 Å; Ga has 6 to 9 neighbours at 2.42–3.01 Å (uncounted ones from 2.87); Co has 10 neighbours at 2.42–2.61 Å.
Volume 16.26 Å³/atom. Energy +4.9 meV/atom.

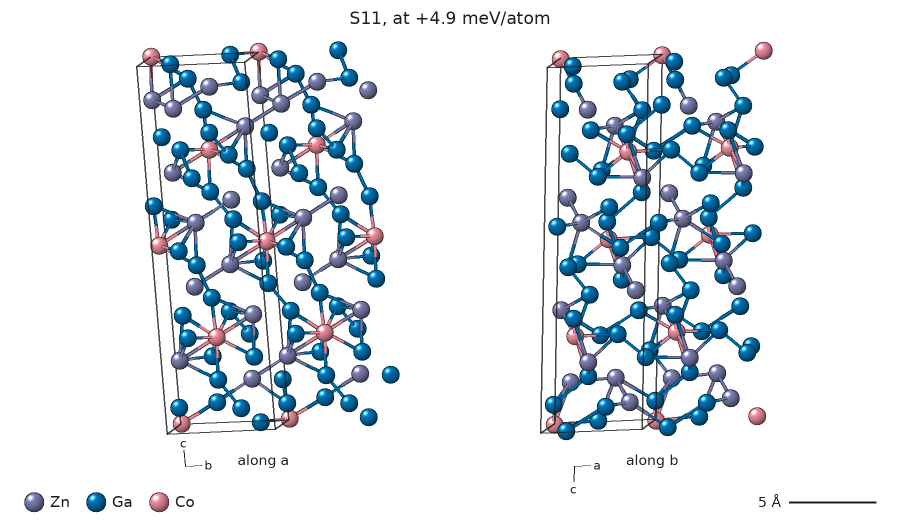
S11, at +4.9 meV/atom, seen along a (left) and along b (right), with its conventional cell outlined.

S12, with 48 atoms in the cell that was calculated:
P1; a 6.663, b 8.843, c 13.336, α 89.8, β 83.4, γ 89.8
Zn 0.751 0.998 0.877
Zn 0.761 0.495 0.871
Zn 0.133 0.403 0.825
Zn 0.998 0.998 0.000
Zn 0.256 0.496 0.627
Zn 0.249 0.997 0.623
Zn 0.507 0.498 0.750
Zn 0.752 0.999 0.377
Zn 0.743 0.499 0.375
Zn 0.000 0.998 0.500
Zn 0.245 0.000 0.123
Zn 0.495 0.500 0.250
Ga 0.513 0.236 0.855
Ga 0.717 0.761 0.757
Ga 0.375 0.897 0.925
Ga 0.850 0.097 0.688
Ga 0.992 0.733 0.895
Ga 0.790 0.264 0.993
Ga 0.653 0.600 0.059
Ga 0.014 0.733 0.607
Ga 0.213 0.261 0.507
Ga 0.886 0.396 0.677
Ga 0.348 0.598 0.439
Ga 0.487 0.235 0.645
Ga 0.290 0.760 0.743
Ga 0.151 0.098 0.811
Ga 0.626 0.897 0.576
Ga 0.511 0.235 0.356
Ga 0.708 0.761 0.257
Ga 0.377 0.898 0.426
Ga 0.849 0.097 0.189
Ga 0.985 0.734 0.394
Ga 0.785 0.262 0.496
Ga 0.653 0.596 0.564
Ga 0.119 0.396 0.328
Ga 0.251 0.495 0.125
Ga 0.008 0.740 0.108
Ga 0.209 0.258 0.999
Ga 0.865 0.397 0.177
Ga 0.354 0.596 0.933
Ga 0.490 0.232 0.141
Ga 0.284 0.765 0.246
Ga 0.150 0.098 0.312
Ga 0.622 0.899 0.076
Co 0.003 0.500 0.005
Co 0.502 0.996 0.750
Co 0.001 0.497 0.501
Co 0.499 0.999 0.250
Zn has 9 or 10 neighbours at 2.45–2.99 Å; Ga has 7 to 9 neighbours at 2.43–2.99 Å (uncounted ones from 2.88); Co has 10 neighbours at 2.43–2.61 Å.
Volume 16.26 Å³/atom. Energy +5.0 meV/atom.

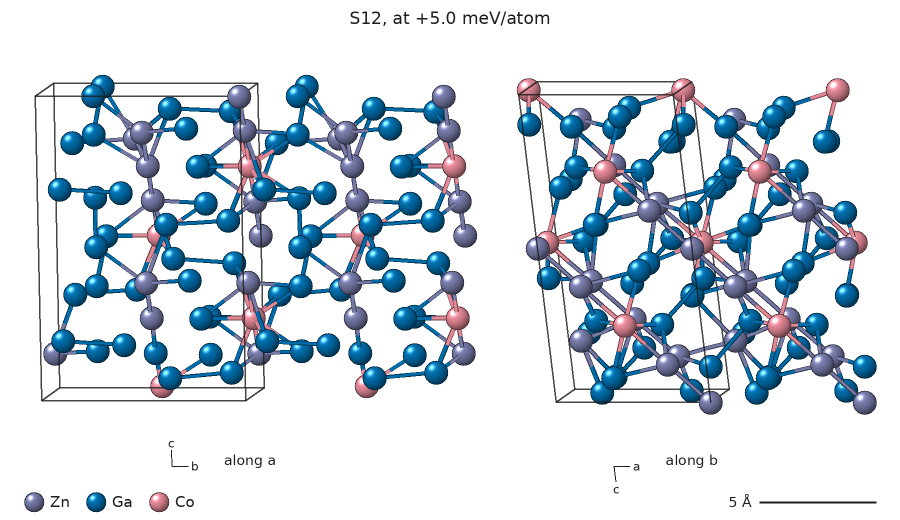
S12, at +5.0 meV/atom, seen along a (left) and along b (right), with its conventional cell outlined.

S13, with 48 atoms in the cell that was calculated:
P1; a 6.664, b 11.080, c 11.091, α 101.8, β 94.1, γ 101.4
Zn 0.374 0.753 0.124
Zn 0.059 0.631 0.182
Zn 0.633 0.252 0.872
Zn 0.184 0.874 0.562
Zn 0.324 0.129 0.937
Zn 0.873 0.751 0.623
Zn 0.433 0.374 0.308
Zn 0.562 0.627 0.683
Zn 0.127 0.250 0.372
Zn 0.683 0.874 0.060
Zn 0.817 0.125 0.432
Zn 0.688 0.631 0.090
Ga 0.943 0.375 0.811
Ga 0.624 0.225 0.618
Ga 0.913 0.392 0.072
Ga 0.592 0.492 0.855
Ga 0.946 0.122 0.833
Ga 0.254 0.519 0.985
Ga 0.224 0.876 0.323
Ga 0.006 0.776 0.012
Ga 0.460 0.612 0.289
Ga 0.874 0.724 0.372
Ga 0.160 0.889 0.819
Ga 0.843 0.988 0.602
Ga 0.184 0.625 0.587
Ga 0.497 0.013 0.728
Ga 0.488 0.381 0.072
Ga 0.274 0.274 0.759
Ga 0.712 0.114 0.042
Ga 0.129 0.228 0.120
Ga 0.404 0.389 0.567
Ga 0.098 0.491 0.353
Ga 0.437 0.124 0.335
Ga 0.741 0.512 0.479
Ga 0.725 0.876 0.823
Ga 0.510 0.775 0.508
Ga 0.954 0.617 0.792
Ga 0.375 0.725 0.873
Ga 0.657 0.887 0.316
Ga 0.344 0.988 0.103
Ga 0.994 0.013 0.227
Ga 0.975 0.375 0.568
Ga 0.762 0.275 0.261
Ga 0.205 0.111 0.539
Co 0.003 0.002 0.997
Co 0.244 0.499 0.749
Co 0.500 0.000 0.497
Co 0.754 0.499 0.251
Zn has 9 or 10 neighbours at 2.45–2.96 Å; Ga has 6 to 9 neighbours at 2.43–3.00 Å (uncounted ones from 2.87); Co has 10 neighbours at 2.43–2.60 Å.
Volume 16.26 Å³/atom. Energy +5.1 meV/atom.

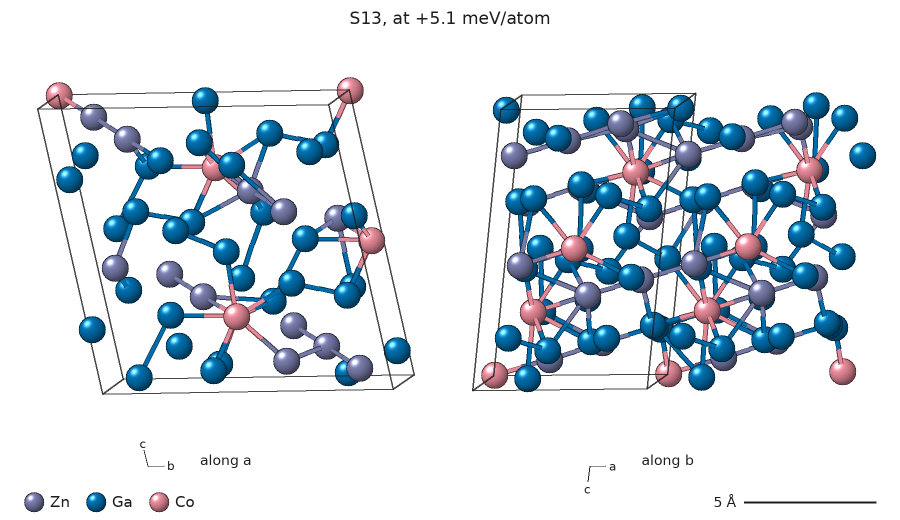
S13, at +5.1 meV/atom, seen along a (left) and along b (right), with its conventional cell outlined.

S14, with 48 atoms in the cell that was calculated:
P1; a 6.670, b 11.060, c 11.081, α 101.5, β 94.0, γ 101.2
Zn 0.374 0.750 0.124
Zn 0.934 0.374 0.812
Zn 0.062 0.628 0.186
Zn 0.230 0.870 0.325
Zn 0.627 0.250 0.875
Zn 0.184 0.875 0.558
Zn 0.318 0.124 0.936
Zn 0.878 0.753 0.625
Zn 0.568 0.630 0.687
Zn 0.131 0.252 0.375
Zn 0.683 0.873 0.064
Zn 0.821 0.129 0.438
Ga 0.628 0.226 0.625
Ga 0.905 0.390 0.070
Ga 0.594 0.489 0.856
Ga 0.939 0.125 0.838
Ga 0.241 0.513 0.980
Ga 0.010 0.775 0.013
Ga 0.456 0.618 0.295
Ga 0.878 0.728 0.372
Ga 0.156 0.887 0.819
Ga 0.849 0.991 0.607
Ga 0.191 0.627 0.588
Ga 0.493 0.011 0.730
Ga 0.474 0.374 0.069
Ga 0.262 0.275 0.763
Ga 0.704 0.110 0.043
Ga 0.440 0.373 0.312
Ga 0.123 0.224 0.120
Ga 0.412 0.390 0.573
Ga 0.090 0.491 0.356
Ga 0.437 0.116 0.336
Ga 0.749 0.518 0.485
Ga 0.726 0.876 0.826
Ga 0.514 0.779 0.513
Ga 0.959 0.613 0.794
Ga 0.376 0.725 0.875
Ga 0.655 0.891 0.320
Ga 0.340 0.986 0.107
Ga 0.684 0.624 0.088
Ga 0.995 0.012 0.231
Ga 0.981 0.377 0.575
Ga 0.770 0.272 0.261
Ga 0.213 0.113 0.542
Co 0.999 0.999 0.000
Co 0.251 0.501 0.750
Co 0.508 0.003 0.503
Co 0.743 0.498 0.251
Zn has 9 or 10 neighbours at 2.46–3.02 Å; Ga has 6 to 9 neighbours at 2.44–3.01 Å (uncounted ones from 2.89); Co has 10 neighbours at 2.44–2.60 Å.
Volume 16.26 Å³/atom. Energy +5.1 meV/atom.

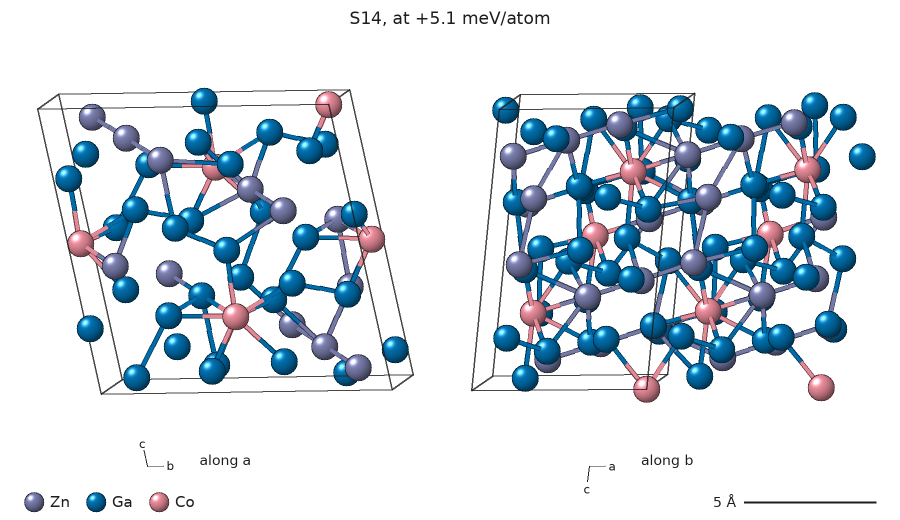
S14, at +5.1 meV/atom, seen along a (left) and along b (right), with its conventional cell outlined.

S15, with 48 atoms in the cell that was calculated:
P1; a 6.645, b 11.089, c 11.099, α 101.7, β 94.1, γ 101.1
Zn 0.695 0.878 0.065
Zn 0.806 0.126 0.438
Zn 0.003 0.000 0.001
Zn 0.438 0.373 0.305
Zn 0.133 0.232 0.144
Zn 0.750 0.500 0.250
Zn 0.189 0.878 0.563
Zn 0.311 0.125 0.940
Zn 0.499 0.002 0.501
Zn 0.945 0.376 0.811
Zn 0.060 0.624 0.190
Zn 0.257 0.501 0.751
Ga 0.383 0.742 0.898
Ga 0.651 0.877 0.301
Ga 0.366 0.976 0.114
Ga 0.669 0.639 0.083
Ga 0.002 0.029 0.252
Ga 0.975 0.363 0.558
Ga 0.792 0.263 0.267
Ga 0.183 0.125 0.539
Ga 0.565 0.625 0.687
Ga 0.406 0.371 0.547
Ga 0.117 0.473 0.361
Ga 0.420 0.139 0.330
Ga 0.752 0.522 0.495
Ga 0.721 0.867 0.810
Ga 0.529 0.766 0.516
Ga 0.948 0.626 0.791
Ga 0.881 0.738 0.396
Ga 0.149 0.875 0.799
Ga 0.860 0.974 0.614
Ga 0.164 0.638 0.579
Ga 0.500 0.027 0.752
Ga 0.462 0.359 0.057
Ga 0.287 0.263 0.769
Ga 0.692 0.127 0.038
Ga 0.635 0.239 0.646
Ga 0.902 0.375 0.050
Ga 0.620 0.475 0.869
Ga 0.923 0.140 0.833
Ga 0.252 0.527 0.001
Ga 0.217 0.863 0.307
Ga 0.032 0.764 0.022
Ga 0.438 0.625 0.288
Co 0.127 0.250 0.379
Co 0.870 0.748 0.627
Co 0.627 0.250 0.876
Co 0.376 0.751 0.127
Zn has 9 or 10 neighbours at 2.46–2.99 Å; Ga has 6 to 9 neighbours at 2.44–3.01 Å (uncounted ones from 2.88); Co has 10 neighbours at 2.44–2.59 Å.
Volume 16.26 Å³/atom. Energy +5.2 meV/atom.

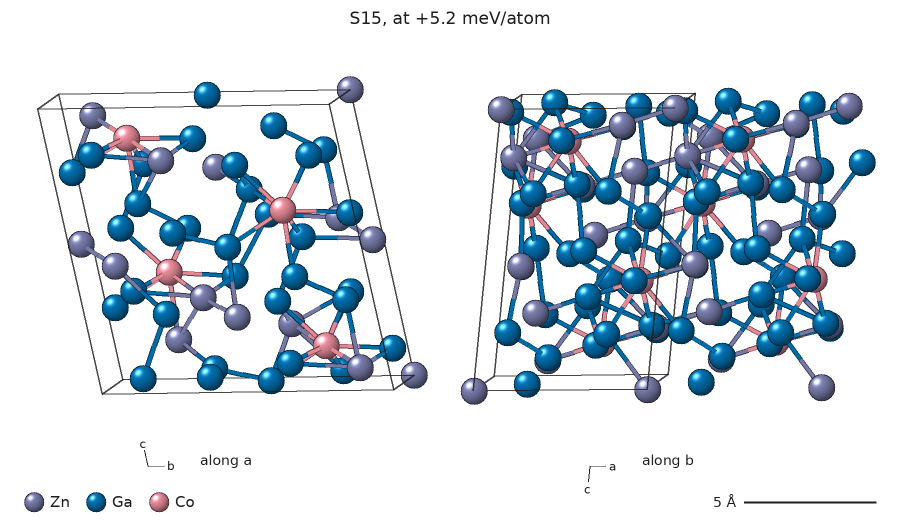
S15, at +5.2 meV/atom, seen along a (left) and along b (right), with its conventional cell outlined.

S16, with 48 atoms in the cell that was calculated:
P1; a 6.666, b 11.061, c 11.093, α 101.7, β 101.2, γ 93.8
Zn 0.617 0.871 0.243
Zn 0.927 0.808 0.365
Zn 0.362 0.122 0.743
Zn 0.811 0.430 0.119
Zn 0.669 0.060 0.869
Zn 0.152 0.396 0.013
Zn 0.120 0.372 0.246
Zn 0.561 0.685 0.622
Zn 0.432 0.313 0.369
Zn 0.870 0.624 0.746
Zn 0.308 0.934 0.120
Zn 0.175 0.558 0.872
Ga 0.054 0.185 0.620
Ga 0.374 0.378 0.773
Ga 0.082 0.924 0.606
Ga 0.403 0.140 0.503
Ga 0.048 0.164 0.874
Ga 0.745 0.011 0.478
Ga 0.771 0.670 0.120
Ga 0.979 0.984 0.218
Ga 0.536 0.701 0.382
Ga 0.120 0.620 0.270
Ga 0.831 0.179 0.105
Ga 0.808 0.409 0.370
Ga 0.487 0.269 0.981
Ga 0.514 0.922 0.619
Ga 0.720 0.235 0.721
Ga 0.281 0.954 0.881
Ga 0.866 0.875 0.770
Ga 0.591 0.428 0.608
Ga 0.901 0.641 0.507
Ga 0.555 0.659 0.870
Ga 0.253 0.516 0.483
Ga 0.265 0.172 0.120
Ga 0.483 0.483 0.217
Ga 0.039 0.203 0.378
Ga 0.619 0.123 0.270
Ga 0.337 0.676 0.107
Ga 0.648 0.890 0.006
Ga 0.303 0.908 0.368
Ga 0.999 0.767 0.983
Ga 0.021 0.427 0.620
Ga 0.233 0.733 0.720
Ga 0.796 0.453 0.886
Co 0.990 0.997 0.994
Co 0.749 0.246 0.496
Co 0.501 0.500 0.995
Co 0.244 0.746 0.494
Zn has 9 or 10 neighbours at 2.45–3.02 Å; Ga has 6 to 9 neighbours at 2.43–3.02 Å (uncounted ones from 2.88); Co has 10 neighbours at 2.43–2.58 Å.
Volume 16.26 Å³/atom. Energy +5.2 meV/atom.

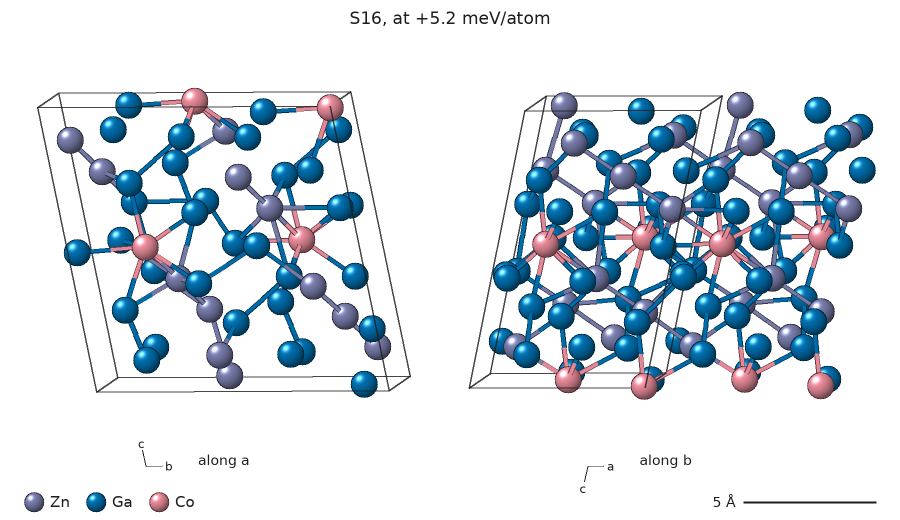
S16, at +5.2 meV/atom, seen along a (left) and along b (right), with its conventional cell outlined.

S17, with 48 atoms in the cell that was calculated:
P1; a 6.665, b 6.665, c 17.691, α 89.8, β 89.9, γ 83.3
Zn 0.754 0.756 0.998
Zn 0.748 0.747 0.250
Zn 0.003 0.000 0.999
Zn 0.245 0.245 0.503
Zn 0.498 0.497 0.250
Zn 0.751 0.752 0.501
Zn 0.745 0.745 0.751
Zn 0.998 0.998 0.501
Zn 0.245 0.256 0.752
Zn 0.252 0.245 0.997
Zn 0.870 0.350 0.796
Zn 0.496 0.499 0.749
Ga 0.514 0.715 0.880
Ga 0.711 0.515 0.117
Ga 0.379 0.852 0.049
Ga 0.851 0.377 0.949
Ga 0.988 0.788 0.132
Ga 0.788 0.986 0.368
Ga 0.656 0.122 0.198
Ga 0.122 0.654 0.301
Ga 0.250 0.249 0.250
Ga 0.010 0.213 0.128
Ga 0.213 0.008 0.372
Ga 0.867 0.352 0.301
Ga 0.353 0.866 0.198
Ga 0.489 0.282 0.385
Ga 0.287 0.487 0.620
Ga 0.151 0.620 0.451
Ga 0.624 0.148 0.552
Ga 0.514 0.708 0.382
Ga 0.711 0.510 0.620
Ga 0.374 0.846 0.551
Ga 0.850 0.375 0.452
Ga 0.987 0.784 0.632
Ga 0.792 0.996 0.867
Ga 0.652 0.122 0.702
Ga 0.117 0.644 0.800
Ga 0.011 0.210 0.633
Ga 0.213 0.010 0.866
Ga 0.349 0.877 0.701
Ga 0.492 0.291 0.880
Ga 0.285 0.489 0.115
Ga 0.153 0.625 0.949
Ga 0.626 0.153 0.049
Co 0.005 0.004 0.250
Co 0.500 0.498 0.501
Co 0.002 0.992 0.749
Co 0.501 0.502 0.999
Zn has 9 or 10 neighbours at 2.45–2.98 Å; Ga has 6 to 9 neighbours at 2.44–3.00 Å (uncounted ones from 2.88); Co has 10 neighbours at 2.44–2.58 Å.
Volume 16.26 Å³/atom. Energy +5.3 meV/atom.

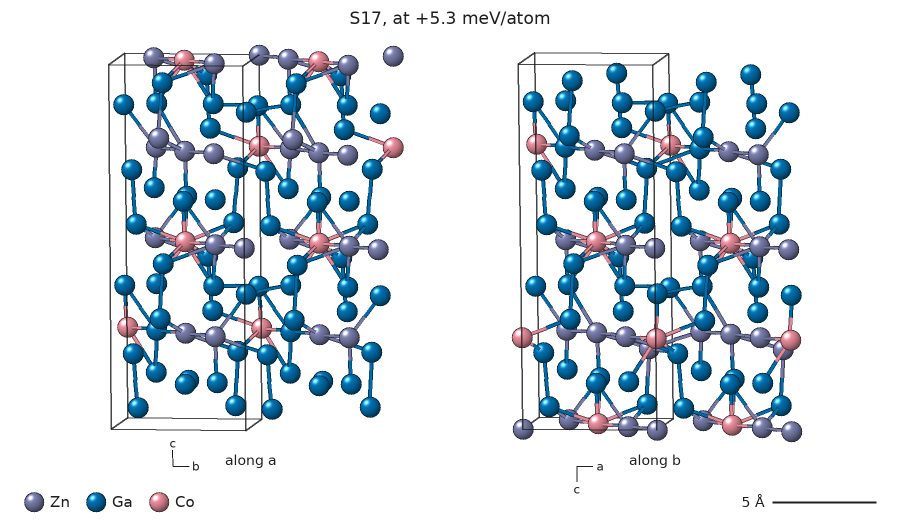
S17, at +5.3 meV/atom, seen along a (left) and along b (right), with its conventional cell outlined.

S18, with 48 atoms in the cell that was calculated:
P1; a 6.671, b 8.838, c 13.343, α 89.8, β 83.2, γ 89.9
Zn 0.256 0.002 0.122
Zn 0.260 0.497 0.128
Zn 0.009 0.000 0.999
Zn 0.765 0.497 0.872
Zn 0.762 0.999 0.877
Zn 0.137 0.405 0.825
Zn 0.255 0.998 0.622
Zn 0.268 0.498 0.624
Zn 0.007 0.999 0.500
Zn 0.759 0.498 0.371
Zn 0.762 0.999 0.376
Zn 0.509 0.500 0.250
Ga 0.297 0.764 0.243
Ga 0.496 0.236 0.142
Ga 0.159 0.099 0.311
Ga 0.633 0.900 0.076
Ga 0.217 0.266 0.003
Ga 0.020 0.737 0.108
Ga 0.883 0.399 0.175
Ga 0.353 0.599 0.941
Ga 0.798 0.264 0.993
Ga 0.997 0.735 0.895
Ga 0.657 0.599 0.061
Ga 0.727 0.766 0.755
Ga 0.518 0.233 0.857
Ga 0.385 0.898 0.925
Ga 0.858 0.098 0.688
Ga 0.512 0.499 0.750
Ga 0.293 0.766 0.745
Ga 0.498 0.232 0.642
Ga 0.160 0.101 0.811
Ga 0.632 0.897 0.575
Ga 0.222 0.261 0.505
Ga 0.024 0.734 0.606
Ga 0.900 0.396 0.675
Ga 0.359 0.600 0.437
Ga 0.796 0.264 0.494
Ga 0.997 0.736 0.393
Ga 0.665 0.599 0.559
Ga 0.135 0.399 0.325
Ga 0.720 0.763 0.256
Ga 0.522 0.236 0.355
Ga 0.384 0.900 0.424
Ga 0.857 0.099 0.188
Co 0.006 0.502 0.004
Co 0.510 0.998 0.749
Co 0.010 0.499 0.499
Co 0.508 0.000 0.249
Zn has 9 or 10 neighbours at 2.45–3.03 Å; Ga has 8 to 10 neighbours at 2.48–3.01 Å (uncounted ones from 3.01); Co has 10 neighbours at 2.51–2.58 Å.
Volume 16.27 Å³/atom. Energy +5.3 meV/atom.

S19, with 48 atoms in the cell that was calculated:
P1; a 6.678, b 8.855, c 13.309, α 90.0, β 96.9, γ 90.0
Zn 0.252 0.000 0.878
Zn 0.254 0.499 0.872
Zn 0.004 0.998 0.000
Zn 0.746 0.499 0.123
Zn 0.755 0.997 0.121
Zn 0.247 0.006 0.374
Zn 0.257 0.498 0.375
Zn 0.297 0.237 0.257
Zn 0.002 0.998 0.499
Zn 0.753 0.499 0.629
Zn 0.754 0.999 0.622
Zn 0.503 0.498 0.750
Ga 0.291 0.235 0.756
Ga 0.489 0.762 0.856
Ga 0.153 0.899 0.688
Ga 0.627 0.098 0.925
Ga 0.215 0.734 0.993
Ga 0.015 0.261 0.893
Ga 0.878 0.599 0.825
Ga 0.346 0.395 0.060
Ga 0.790 0.736 0.005
Ga 0.989 0.263 0.108
Ga 0.653 0.397 0.937
Ga 0.120 0.601 0.173
Ga 0.715 0.230 0.243
Ga 0.513 0.764 0.142
Ga 0.377 0.101 0.079
Ga 0.854 0.897 0.311
Ga 0.504 0.499 0.251
Ga 0.491 0.767 0.359
Ga 0.156 0.901 0.188
Ga 0.625 0.098 0.423
Ga 0.215 0.736 0.494
Ga 0.020 0.263 0.389
Ga 0.883 0.601 0.327
Ga 0.352 0.398 0.563
Ga 0.790 0.734 0.507
Ga 0.991 0.260 0.605
Ga 0.659 0.394 0.442
Ga 0.129 0.599 0.674
Ga 0.716 0.234 0.743
Ga 0.516 0.762 0.644
Ga 0.377 0.097 0.575
Ga 0.852 0.900 0.811
Co 0.002 0.499 0.999
Co 0.508 0.994 0.250
Co 0.003 0.498 0.501
Co 0.503 0.999 0.750
Zn has 9 or 10 neighbours at 2.45–3.03 Å; Ga has 8 or 10 neighbours at 2.47–2.91 Å; Co has 10 neighbours at 2.50–2.58 Å.
Volume 16.27 Å³/atom. Energy +5.3 meV/atom.

S20, with 48 atoms in the cell that was calculated:
P1; a 8.844, b 8.863, c 11.748, α 112.2, β 111.9, γ 90.0
Zn 0.880 0.871 0.752
Zn 0.899 0.566 0.612
Zn 0.001 0.001 0.001
Zn 0.127 0.628 0.256
Zn 0.625 0.625 0.248
Zn 0.251 0.752 0.503
Zn 0.377 0.377 0.754
Zn 0.875 0.373 0.747
Zn 0.501 0.502 0.002
Zn 0.625 0.126 0.252
Zn 0.122 0.127 0.248
Zn 0.748 0.249 0.499
Ga 0.378 0.876 0.750
Ga 0.575 0.704 0.613
Ga 0.038 0.909 0.612
Ga 0.708 0.044 0.615
Ga 0.203 0.048 0.889
Ga 0.689 0.843 0.890
Ga 0.343 0.703 0.889
Ga 0.548 0.188 0.890
Ga 0.822 0.458 0.117
Ga 0.292 0.658 0.113
Ga 0.157 0.322 0.115
Ga 0.959 0.794 0.114
Ga 0.457 0.797 0.389
Ga 0.932 0.596 0.396
Ga 0.597 0.459 0.388
Ga 0.792 0.932 0.386
Ga 0.070 0.209 0.614
Ga 0.544 0.407 0.614
Ga 0.408 0.073 0.612
Ga 0.202 0.541 0.613
Ga 0.709 0.543 0.889
Ga 0.182 0.346 0.889
Ga 0.847 0.208 0.888
Ga 0.041 0.677 0.883
Ga 0.318 0.956 0.111
Ga 0.792 0.158 0.113
Ga 0.657 0.820 0.111
Ga 0.456 0.293 0.113
Ga 0.955 0.295 0.389
Ga 0.429 0.095 0.386
Ga 0.094 0.959 0.390
Ga 0.297 0.433 0.390
Co 0.498 0.998 0.996
Co 0.747 0.754 0.499
Co 0.001 0.501 0.002
Co 0.250 0.251 0.501
Zn has 9 or 10 neighbours at 2.45–3.02 Å; Ga has 8 or 9 neighbours at 2.44–3.02 Å (uncounted ones from 2.89); Co has 10 neighbours at 2.44–2.59 Å.
Volume 16.26 Å³/atom. Energy +5.3 meV/atom.

S21, with 48 atoms in the cell that was calculated:
P1; a 6.134, b 11.398, c 12.248, α 75.9, β 75.6, γ 89.9
Zn 0.060 0.333 0.620
Zn 0.674 0.464 0.559
Zn 0.182 0.166 0.379
Zn 0.722 0.036 0.441
Zn 0.008 0.054 0.237
Zn 0.629 0.839 0.623
Zn 0.095 0.966 0.561
Zn 0.750 0.660 0.379
Zn 0.150 0.531 0.442
Zn 0.488 0.557 0.255
Zn 0.246 0.944 0.748
Zn 0.903 0.353 0.420
Ga 0.332 0.438 0.745
Ga 0.373 0.630 0.556
Ga 0.746 0.446 0.765
Ga 0.913 0.647 0.575
Ga 0.573 0.309 0.252
Ga 0.579 0.063 0.253
Ga 0.426 0.865 0.446
Ga 0.993 0.305 0.224
Ga 0.981 0.857 0.425
Ga 0.371 0.439 0.101
Ga 0.995 0.482 0.908
Ga 0.975 0.059 0.902
Ga 0.153 0.749 0.996
Ga 0.383 0.019 0.097
Ga 0.649 0.752 0.006
Ga 0.714 0.188 0.782
Ga 0.323 0.191 0.752
Ga 0.816 0.944 0.764
Ga 0.826 0.149 0.576
Ga 0.386 0.134 0.553
Ga 0.100 0.814 0.223
Ga 0.075 0.552 0.238
Ga 0.491 0.796 0.251
Ga 0.444 0.367 0.451
Ga 0.838 0.940 0.104
Ga 0.428 0.980 0.907
Ga 0.440 0.562 0.901
Ga 0.672 0.257 0.004
Ga 0.826 0.519 0.097
Ga 0.169 0.242 0.001
Ga 0.245 0.705 0.749
Ga 0.826 0.686 0.780
Co 0.342 0.209 0.156
Co 0.993 0.293 0.845
Co 0.834 0.708 0.156
Co 0.490 0.791 0.847
Zn has 8 to 10 neighbours at 2.51–3.03 Å (uncounted ones from 3.05); Ga has 2 to 9 neighbours at 2.34–2.95 Å (uncounted ones from 2.89); Co has 9 neighbours at 2.34–2.61 Å.
Volume 16.73 Å³/atom. Energy +5.4 meV/atom.

S22, with 48 atoms in the cell that was calculated:
P1; a 6.463, b 10.841, c 12.283, α 70.0, β 84.7, γ 86.8
Zn 0.203 0.038 0.288
Zn 0.667 0.370 0.154
Zn 0.805 0.199 0.347
Zn 0.543 0.073 0.534
Zn 0.934 0.916 0.470
Zn 0.697 0.526 0.288
Zn 0.168 0.871 0.160
Zn 0.298 0.688 0.351
Zn 0.034 0.560 0.531
Zn 0.433 0.401 0.475
Zn 0.367 0.443 0.670
Zn 0.563 0.232 0.665
Ga 0.064 0.729 0.662
Ga 0.408 0.260 0.343
Ga 0.873 0.162 0.147
Ga 0.630 0.983 0.346
Ga 0.500 0.813 0.666
Ga 0.872 0.943 0.675
Ga 0.104 0.124 0.478
Ga 0.201 0.102 0.682
Ga 0.330 0.835 0.474
Ga 0.197 0.848 0.813
Ga 0.933 0.022 0.007
Ga 0.553 0.247 0.008
Ga 0.625 0.803 0.912
Ga 0.804 0.083 0.816
Ga 0.861 0.548 0.913
Ga 0.249 0.293 0.148
Ga 0.535 0.995 0.142
Ga 0.908 0.765 0.349
Ga 0.370 0.664 0.148
Ga 0.139 0.474 0.341
Ga 0.009 0.313 0.672
Ga 0.606 0.617 0.472
Ga 0.688 0.601 0.677
Ga 0.834 0.339 0.480
Ga 0.684 0.353 0.807
Ga 0.428 0.528 0.006
Ga 0.048 0.750 0.011
Ga 0.120 0.303 0.907
Ga 0.309 0.571 0.815
Ga 0.368 0.051 0.910
Ga 0.745 0.788 0.157
Ga 0.033 0.495 0.140
Co 0.521 0.983 0.757
Co 0.221 0.119 0.063
Co 0.009 0.490 0.756
Co 0.719 0.618 0.066
Zn has 7 to 10 neighbours at 2.53–3.05 Å (uncounted ones from 3.03); Ga has 2 to 9 neighbours at 2.33–3.10 Å (uncounted ones from 2.90); Co has 9 neighbours at 2.33–2.59 Å.
Volume 16.77 Å³/atom. Energy +5.4 meV/atom.

S23, with 48 atoms in the cell that was calculated:
P1; a 6.254, b 11.061, c 11.796, α 86.0, β 90.0, γ 73.7
Zn 0.612 0.751 0.873
Zn 0.045 0.870 0.188
Zn 0.672 0.632 0.060
Zn 0.860 0.252 0.623
Zn 0.302 0.375 0.937
Zn 0.927 0.125 0.806
Zn 0.109 0.752 0.374
Zn 0.548 0.875 0.689
Zn 0.176 0.629 0.559
Zn 0.534 0.614 0.416
Zn 0.796 0.383 0.441
Zn 0.420 0.126 0.311
Ga 0.828 0.990 0.381
Ga 0.343 0.626 0.200
Ga 0.403 0.887 0.333
Ga 0.756 0.724 0.254
Ga 0.236 0.775 0.999
Ga 0.043 0.613 0.916
Ga 0.710 0.876 0.050
Ga 0.569 0.514 0.864
Ga 0.080 0.494 0.131
Ga 0.590 0.123 0.945
Ga 0.665 0.392 0.078
Ga 0.006 0.224 0.996
Ga 0.487 0.278 0.748
Ga 0.294 0.114 0.667
Ga 0.963 0.376 0.798
Ga 0.817 0.013 0.617
Ga 0.328 0.989 0.880
Ga 0.839 0.627 0.698
Ga 0.906 0.888 0.831
Ga 0.261 0.726 0.749
Ga 0.734 0.777 0.500
Ga 0.213 0.875 0.549
Ga 0.064 0.515 0.368
Ga 0.363 0.251 0.124
Ga 0.578 0.493 0.627
Ga 0.085 0.126 0.451
Ga 0.156 0.390 0.580
Ga 0.511 0.226 0.498
Ga 0.977 0.276 0.253
Ga 0.801 0.111 0.168
Ga 0.463 0.381 0.303
Ga 0.317 0.007 0.118
Co 0.986 0.000 0.999
Co 0.237 0.502 0.748
Co 0.485 0.002 0.500
Co 0.741 0.500 0.246
Zn has 9 or 10 neighbours at 2.45–2.99 Å; Ga has 8 to 10 neighbours at 2.49–2.99 Å (uncounted ones from 2.99); Co has 10 neighbours at 2.49–2.60 Å.
Volume 16.28 Å³/atom. Energy +5.4 meV/atom.

S24, with 36 atoms in the cell that was calculated:
P1; a 6.265, b 6.638, c 16.031, α 84.5, β 90.0, γ 62.1
Zn 0.309 0.354 0.829
Zn 0.475 0.023 0.747
Zn 0.140 0.684 0.912
Zn 0.980 0.014 0.496
Zn 0.150 0.683 0.414
Zn 0.815 0.344 0.579
Zn 0.654 0.672 0.162
Zn 0.174 0.927 0.148
Zn 0.488 0.001 0.246
Ga 0.693 0.311 0.738
Ga 0.073 0.096 0.846
Ga 0.667 0.963 0.912
Ga 0.101 0.443 0.671
Ga 0.276 0.746 0.746
Ga 0.196 0.265 0.987
Ga 0.647 0.402 0.921
Ga 0.818 0.612 0.812
Ga 0.367 0.969 0.406
Ga 0.747 0.755 0.514
Ga 0.339 0.622 0.580
Ga 0.772 0.101 0.338
Ga 0.949 0.407 0.413
Ga 0.860 0.926 0.655
Ga 0.321 0.057 0.588
Ga 0.489 0.272 0.480
Ga 0.035 0.651 0.072
Ga 0.407 0.419 0.181
Ga 0.018 0.269 0.250
Ga 0.427 0.783 0.004
Ga 0.608 0.065 0.080
Ga 0.533 0.585 0.320
Ga 0.990 0.715 0.256
Ga 0.825 0.331 0.086
Co 0.970 0.027 0.995
Co 0.644 0.684 0.663
Co 0.317 0.343 0.331
Zn has 9 or 10 neighbours at 2.45–2.97 Å; Ga has 7 to 9 neighbours at 2.42–3.01 Å (uncounted ones from 2.87); Co has 10 neighbours at 2.42–2.64 Å.
Volume 16.27 Å³/atom. Energy +5.5 meV/atom.

S82, with 48 atoms in the cell that was calculated:
P1; a 6.665, b 11.064, c 11.071, α 105.6, β 94.2, γ 94.1
Zn 0.001 0.127 0.377
Zn 0.250 0.002 0.251
Zn 0.245 0.738 0.504
Zn 0.751 0.504 0.249
Zn 0.768 0.254 0.513
Zn 0.500 0.125 0.876
Zn 0.745 0.996 0.752
Zn 0.736 0.742 0.984
Zn 0.500 0.874 0.121
Zn 0.499 0.624 0.375
Zn 0.248 0.500 0.751
Zn 0.260 0.262 0.996
Ga 0.129 0.602 0.249
Ga 0.982 0.845 0.847
Ga 0.211 0.983 0.502
Ga 0.382 0.251 0.404
Ga 0.869 0.886 0.242
Ga 0.024 0.158 0.142
Ga 0.286 0.496 0.513
Ga 0.648 0.760 0.611
Ga 0.119 0.096 0.752
Ga 0.985 0.365 0.350
Ga 0.710 0.486 0.500
Ga 0.876 0.748 0.403
Ga 0.859 0.401 0.746
Ga 0.009 0.646 0.649
Ga 0.789 0.001 0.515
Ga 0.154 0.261 0.618
Ga 0.640 0.597 0.752
Ga 0.487 0.861 0.360
Ga 0.737 0.996 0.998
Ga 0.876 0.250 0.901
Ga 0.349 0.889 0.737
Ga 0.512 0.150 0.637
Ga 0.802 0.508 0.006
Ga 0.119 0.750 0.091
Ga 0.634 0.112 0.256
Ga 0.495 0.364 0.851
Ga 0.197 0.494 0.989
Ga 0.347 0.736 0.885
Ga 0.350 0.387 0.238
Ga 0.508 0.635 0.134
Ga 0.268 0.006 0.003
Ga 0.653 0.267 0.111
Co 0.998 0.873 0.625
Co 0.999 0.623 0.871
Co 0.003 0.378 0.126
Co 0.500 0.374 0.627
Zn has 10 neighbours at 2.46–2.91 Å; Ga has 8 or 9 neighbours at 2.49–3.14 Å (uncounted ones from 3.00); Co has 10 neighbours at 2.46–2.61 Å.
Volume 16.27 Å³/atom. Energy +7.2 meV/atom.

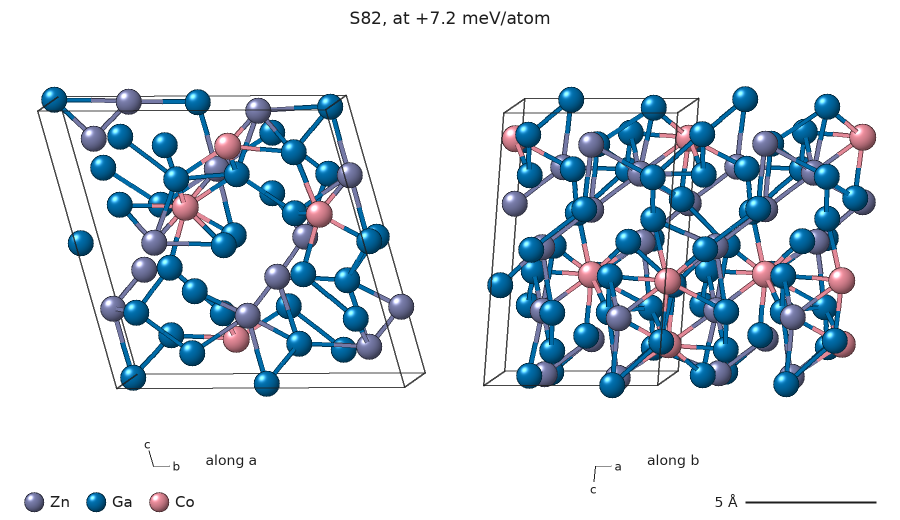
S82, at +7.2 meV/atom, seen along a (left) and along b (right), with its conventional cell outlined.

S89, with 48 atoms in the cell that was calculated:
C2; a 13.385, b 17.659, c 6.658, α 90.0, β 97.0, γ 90.0
Zn 4c 0.133 0.126 0.268
Zn 4c 0.619 0.880 0.238
Zn 4c 0.748 0.875 0.000
Zn 4c 0.382 0.124 0.758
Zn 2b 0.500 0.376 0.500
Zn 4c 0.866 0.870 0.738
Zn 2b 0.500 0.625 0.500
Ga 4c 0.438 0.822 0.154
Ga 4c 0.849 0.007 0.980
Ga 4c 0.745 0.746 0.210
Ga 4c 0.324 0.078 0.363
Ga 4c 0.575 0.672 0.884
Ga 4c 0.507 0.001 0.301
Ga 4c 0.671 0.925 0.627
Ga 4c 0.432 0.324 0.131
Ga 4c 0.359 0.006 0.994
Ga 4c 0.571 0.172 0.857
Ga 4c 0.255 0.242 0.787
Ga 4c 0.607 0.759 0.483
Ga 4c 0.994 0.999 0.733
Ga 4c 0.815 0.930 0.368
Ga 4c 0.396 0.243 0.513
Ga 4c 0.190 0.078 0.653
Co 4c 0.253 0.125 0.002
Co 2b 0.500 0.874 0.500
Co 2b 0.500 0.125 0.500
Zn has 10 neighbours at 2.47–2.97 Å; Ga has 8 or 9 neighbours at 2.50–3.13 Å (uncounted ones from 2.97); Co has 10 neighbours at 2.47–2.61 Å.
Volume 16.27 Å³/atom. Energy +7.3 meV/atom.

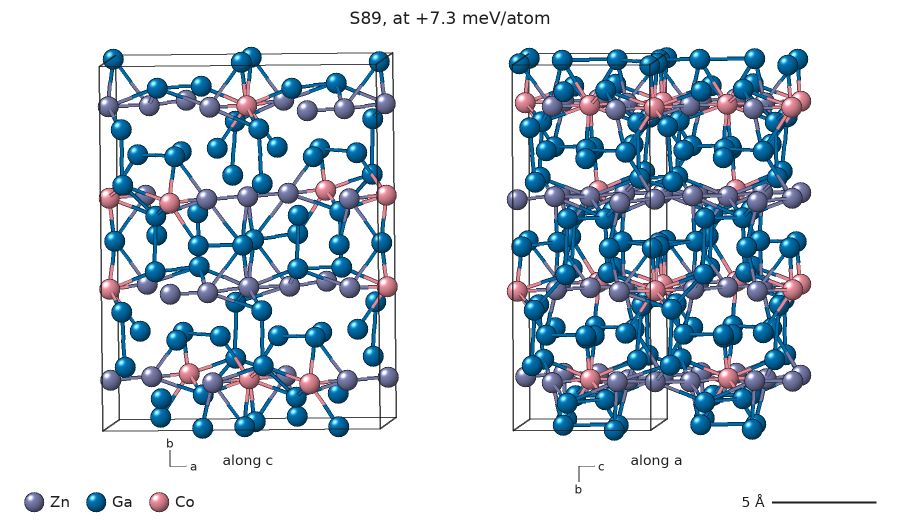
S89, at +7.3 meV/atom, seen along c (left) and along a (right), with its conventional cell outlined.

S91, with 24 atoms in the cell that was calculated:
P4/mcc; a 6.247, b 6.247, c 10.002, α 90.0, β 90.0, γ 90.0
Zn 2a 0.000 0.000 0.250
Zn 2b 0.000 0.000 0.500
Zn 2d 0.500 0.500 0.000
Ga 16n 0.362 0.837 0.862
Co 2c 0.500 0.500 0.250
Zn has 10 neighbours at 2.50–2.84 Å; Ga has 8 neighbours at 2.54–2.84 Å; Co has 10 neighbours at 2.50–2.54 Å.
Volume 16.27 Å³/atom. Energy +7.3 meV/atom.

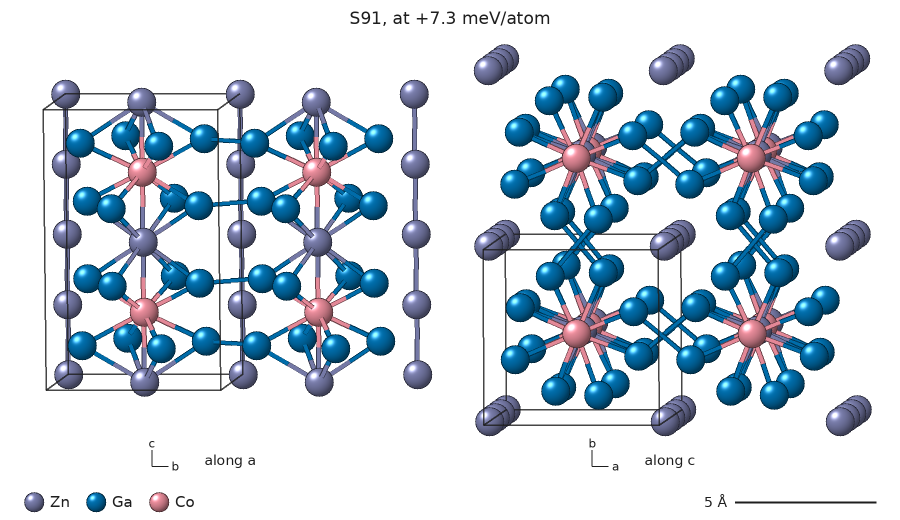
S91, at +7.3 meV/atom, seen along a (left) and along c (right), with its conventional cell outlined.

The lowest state's formation energy from the elements is -0.099 eV per atom. It lies at +1.1 meV/atom against the lowest mixture of the competing phases that were tried. At 0 K in this potential, Zn3Ga8Co is unstable against decomposition into ZnGa11Co4, Ga and ZnGa. In this potential, at 100, 200, 300, 450, 600 and 750 K Zn3Ga8Co is within 5 meV/atom of Ga, ZnGa and ZnGa11Co4, which is taken as too close to call; at 900 K it would not split into Ga, ZnGa and ZnGa11Co4.
